# The vibrations of LiSn2Pd2Cl9

The nominal charges in LiSn2Pd2Cl9 are Li +1, Sn +2, Pd +2 and Cl -1. These are the harmonic vibrations of its low states, in a learned interatomic potential.

## S1, at 0.0 meV/atom

Harmonic phonons, in a supercell of 42 atoms: the mean frequency is 5.26 THz and the highest 11.34 THz.
At Γ, in THz: 0.00 0.00 0.00 0.96 1.36 1.68 1.85 2.10 2.21 2.41 2.46 2.60 2.73 3.04 3.10 3.19 3.32 3.56 3.68 3.76 4.04 4.47 4.58 5.06 5.30 5.81 5.93 6.06 7.00 7.47 8.31 8.54 8.79 9.62 9.66 10.05 10.10 10.22 10.61 10.75 11.02 11.15
This small supercell only interpolates most wave vectors, so imaginary modes in it are weak evidence of instability. They came out at q = (0, 0.5, 0), 1.00i THz; q = (0, 0.333, 0), 0.91i THz; q = (0, 0.333, 0.333), 0.73i THz; q = (0.5, 0, 0.5), 0.66i THz.
On the mesh, 1.5% of the modes came out below 0.3i THz. Imaginary modes count as real in what follows.
The zero-point energy is 32.7 meV/atom. The vibrational free energy is -31.4 meV/atom at 300 K and -358.2 at 900 K, with entropies of 4.46 and 7.65 k per atom.

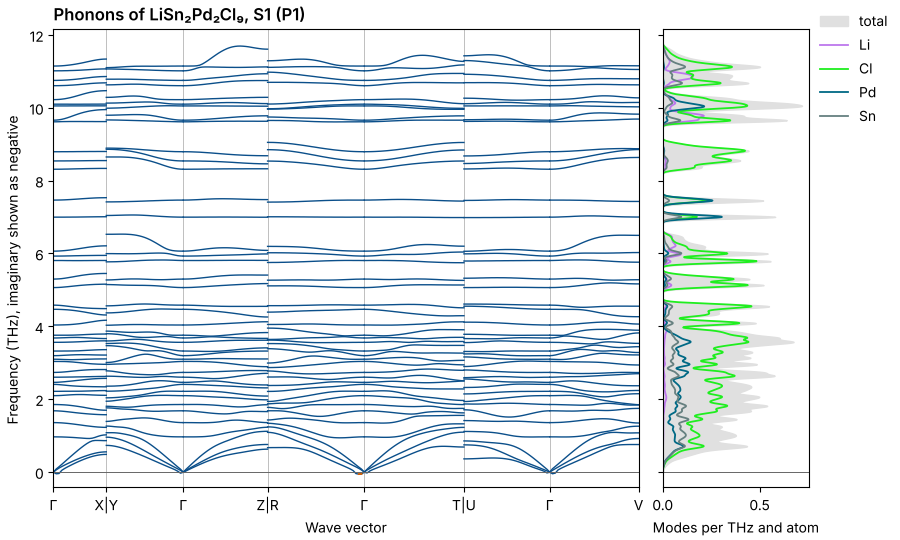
The phonon dispersion of S1, the lowest state, and its density of states by element, from finite displacements in a supercell of 448 atoms in the learned potential, with no splitting of longitudinal and transverse optical modes at Γ. No branch is imaginary by more than 0.1i THz. The search's smaller supercell had given 1.00i THz at q = (0, 0.5, 0), which this one doesn't bear out. The top tenth of the frequency range, which ends near 11.7 THz, is 61% Cl, 20% Sn and 18% Li by kinetic energy, and the lowest 15% of the modes are 52% Cl, 29% Sn and 18% Pd.

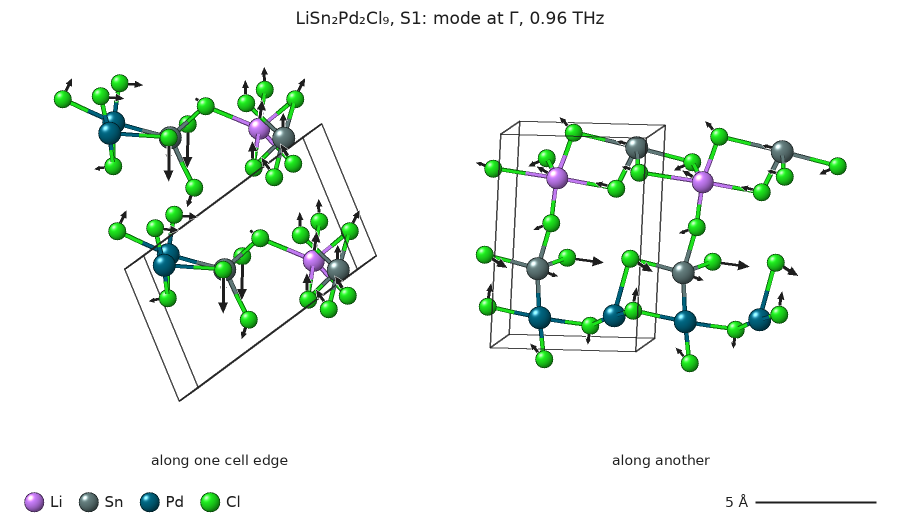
The lowest optical mode at Γ, in S1: 0.96 THz (32 cm⁻¹). By kinetic energy it is 69% Cl and 28% Sn. The arrows give the atoms' displacements, much enlarged and seen along two edges of the cell. Those under 15% of the largest are left out.

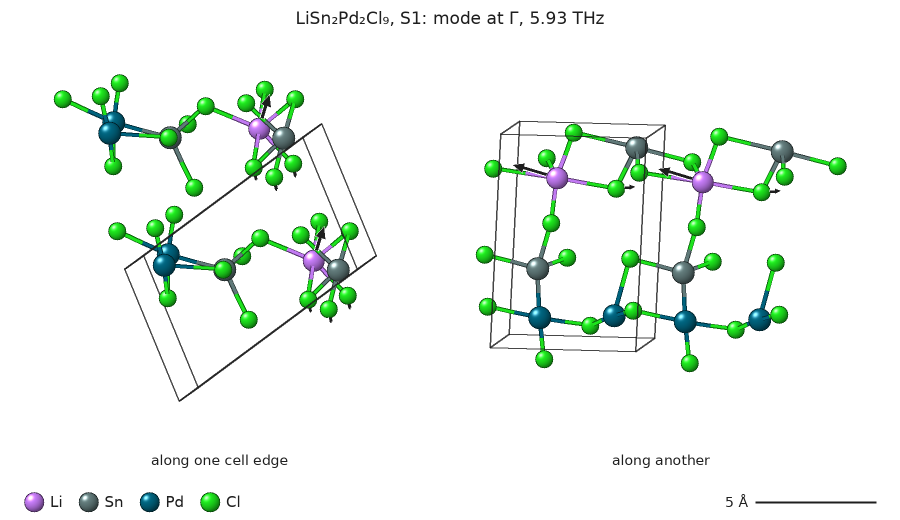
The mode at Γ in which Li carries most of the motion, in S1: 5.93 THz (198 cm⁻¹). By kinetic energy it is 52% Li and 46% Cl. The arrows give the atoms' displacements, much enlarged and seen along two edges of the cell. Those under 15% of the largest are left out.

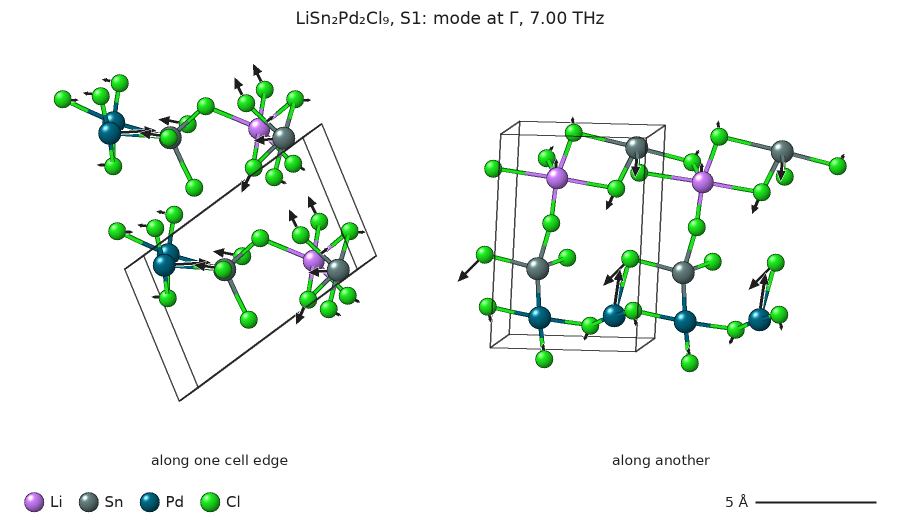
The mode at Γ in which Pd carries most of the motion, in S1: 7.00 THz (233 cm⁻¹). By kinetic energy it is 52% Pd, 31% Cl and 17% Sn. The arrows give the atoms' displacements, much enlarged and seen along two edges of the cell. Those under 15% of the largest are left out.

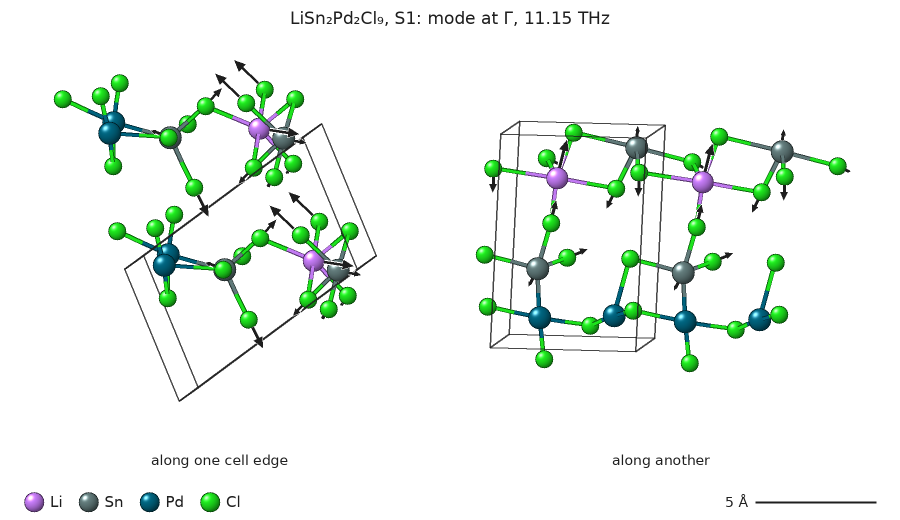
The highest mode at Γ, in S1: 11.15 THz (372 cm⁻¹). By kinetic energy it is 70% Cl and 23% Sn. The arrows give the atoms' displacements, much enlarged and seen along two edges of the cell. Those under 15% of the largest are left out.

## S2, at +3.6 meV/atom

Harmonic phonons, in a supercell of 56 atoms: the mean frequency is 5.26 THz and the highest 11.85 THz.
This small supercell only interpolates most wave vectors, so imaginary modes in it are weak evidence of instability. They came out at q = (0.5, 0, 0.5), 0.61i THz (its cell is too large to follow); q = (0.5, 0.5, 0.5), 0.53i THz (its cell is too large to follow); q = (0.5, 0.5, 0), 0.39i THz (its cell is too large to follow); q = (0, 0.5, 0), 0.37i THz (its cell is too large to follow).
On the mesh, 0.4% of the modes came out below 0.3i THz. Imaginary modes count as real in what follows.
The zero-point energy is 32.7 meV/atom. The vibrational free energy is -31.5 meV/atom at 300 K and -358.6 at 900 K, with entropies of 4.46 and 7.65 k per atom.

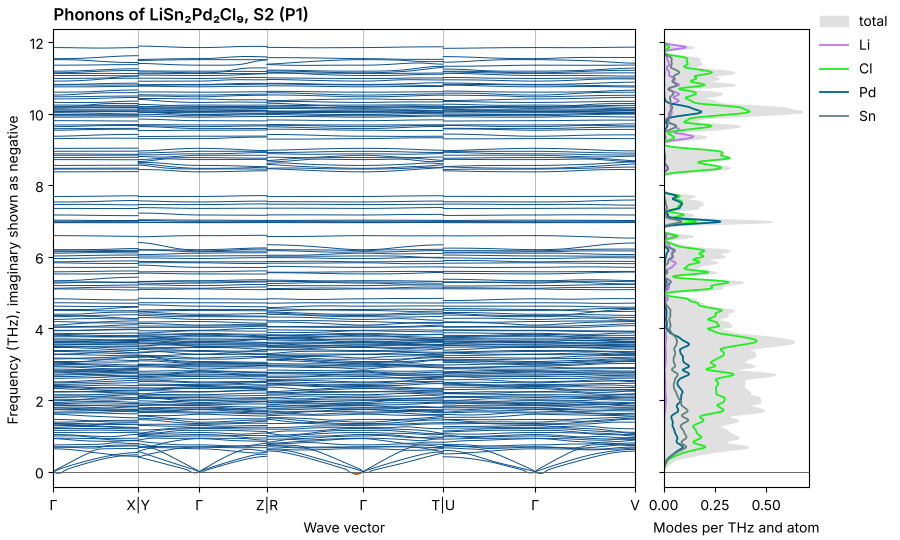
The phonon dispersion of S2, at +3.6 meV/atom, and its density of states by element, from finite displacements in a supercell of 448 atoms in the learned potential, with no splitting of longitudinal and transverse optical modes at Γ. No branch is imaginary by more than 0.1i THz. The search's smaller supercell had given 0.61i THz at q = (0.5, 0, 0.5), which this one doesn't bear out. The top tenth of the frequency range, which ends near 11.9 THz, is 60% Cl, 20% Sn and 19% Li by kinetic energy, and the lowest 15% of the modes are 52% Cl, 29% Sn and 18% Pd.

## S3, at +3.6 meV/atom

Harmonic phonons, in a supercell of 84 atoms: the mean frequency is 5.22 THz and the highest 11.30 THz.
This small supercell only interpolates most wave vectors, so imaginary modes in it are weak evidence of instability. They came out at q = (0, 0.5, 0), 0.84i THz; q = (0, 0.5, 0.5), 0.84i THz; q = (0.5, 0, 0.5), 0.48i THz; q = (0.5, 0, 0), 0.37i THz.
On the mesh, 0.7% of the modes came out below 0.3i THz. Imaginary modes count as real in what follows.
The zero-point energy is 32.4 meV/atom. The vibrational free energy is -31.8 meV/atom at 300 K and -359.3 at 900 K, with entropies of 4.47 and 7.66 k per atom.

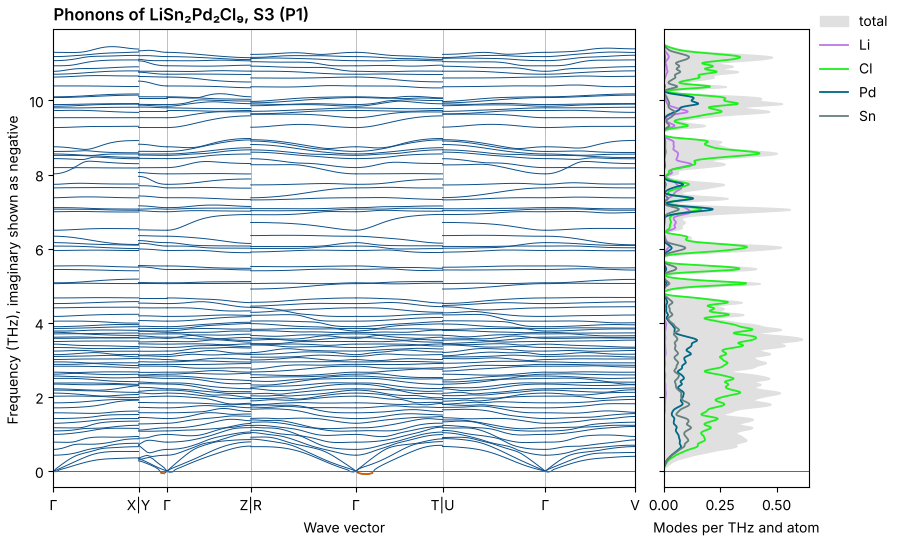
The phonon dispersion of S3, at +3.6 meV/atom, and its density of states by element, from finite displacements in a supercell of 896 atoms in the learned potential, with no splitting of longitudinal and transverse optical modes at Γ. No branch is imaginary by more than 0.1i THz. The search's smaller supercell had given 0.84i THz at q = (0, 0.5, 0), which this one doesn't bear out. The top tenth of the frequency range, which ends near 11.5 THz, is 72% Cl and 23% Sn by kinetic energy, and the lowest 15% of the modes are 53% Cl, 28% Sn and 18% Pd.
